# Adsorption of small molecules: La4Pr3Mo4O24, polymorph F2

The nominal charges in La4Pr3Mo4O24 are La +3, Pr +4, Mo +6 and O -2.

## Set-up

The slabs are cut from F2-1, the ordering of polymorph F2 that stands for the most weight at 300 K, 96%. Its indices are those of the surface energies.

The adsorption energy is E = E_both − E_slab − E_molecule, which is negative where the molecule binds. It bears on how the crystal takes to air, and on its use as a sensor or a catalyst.

The face is (001), on its best cut. It is the upper side of the (001) slab, whose other side differs and isn't searched. It is in a slab of 140 atoms whose surface cell is 10.75 by 8.67 Å at 90.4°, with one molecule in it. The sites are searched in PET-MAD, an open machine-learned potential trained on r²SCAN, with the D3 dispersion correction added. D3 alone treats Mo as Ag. In each try the molecule is turned at random, lowered at a random place until it touches, and relaxed together with 18 of the slab's atoms. Those over 4 Å under the top are held. So are the magnetic atoms and their nearest neighbours, out to 1.15 times each one's shortest distance, where PET-OMat had relaxed them, since PET-MAD has no spin. Any binding to them is therefore unsure, in either direction. Water is also started split, as OH and H. A molecule counts as split if its own bonds have changed. After each try the molecule is taken away and the face relaxed again. If that lies over 0.05 eV under the clean face, the molecule has also set off a change of the face, and E_slab is the changed face's energy. A try doesn't count if it gains over 6 eV, if it only swaps an H with the slab, or if the molecule or a piece of it ends over 4.5 Å from the slab.

## The search

PET-MAD returned −1297.2820 eV for the clean slab, and the following for the molecules alone.

| Molecule | Energy (eV) | Bonds (Å) |
| --- | --- | --- |
| H₂O | −15.3019 | O–H 0.96, O–H 0.96 |
| CO₂ | −24.7570 | C–O 1.16, C–O 1.16 |
| CO | −16.0395 | O–C 1.13 |
| NH₃ | −20.7768 | N–H 1.01, N–H 1.01, N–H 1.01 |

### H₂O

The contacts are the shortest distance from each of the molecule's elements to the slab, and name the molecule's atom first. The height is its mean above the face's outermost atom.

| Started | Ended | Energy (eV) | E_slab (eV) | Adsorption energy (eV) | Its bonds (Å) | Closest contacts (Å) | Height (Å) | Face's largest move (Å) | Counts |
| --- | --- | --- | --- | --- | --- | --- | --- | --- | --- |
| whole | whole | −1313.8071 | −1297.2820 | −1.223 | O–H 0.97, O–H 0.98 | H–O 1.95, O–La 2.58 | 0.24 | 0.08 | yes |
| split | whole | −1313.8062 | −1297.2820 | −1.222 | O–H 0.97, O–H 0.98 | H–O 1.92, O–La 2.58 | 0.25 | 0.06 | yes |
| whole | whole | −1313.8056 | −1297.2820 | −1.222 | O–H 0.97, O–H 0.98 | H–O 1.95, O–La 2.58 | 0.24 | 0.07 | yes |
| whole | whole | −1313.7280 | −1297.2820 | −1.144 | O–H 0.96, O–H 0.97 | H–O 2.35, O–La 2.63 | −0.05 | 0.05 | yes |
| whole | whole | −1313.6700 | −1297.2820 | −1.086 | O–H 0.97, O–H 0.97 | H–O 2.03, O–La 2.61 | 0.54 | 0.09 | yes |
| split | split | −1313.6545 | −1297.2820 | −1.070 | O–H 0.96 | H–O 0.98, O–Mo 2.14 | −0.45 | 0.88 | yes |
| whole | whole | −1313.5372 | −1297.2820 | −0.953 | O–H 0.97, O–H 0.97 | H–O 2.36, O–La 2.62 | 0.57 | 0.05 | yes |
| whole | whole | −1313.1283 | −1297.2820 | −0.544 | O–H 0.96, O–H 0.98 | H–O 1.85, O–Mo 2.48 | 0.57 | 0.31 | yes |
| split | split | −1313.0840 | −1297.2820 | −0.500 | O–H 0.97 | H–O 0.98, O–Mo 2.22 | −0.64 | 0.39 | yes |
| split | split | −1312.9411 | −1297.2820 | −0.357 | O–H 0.96 | H–O 0.96, O–Mo 2.28 | −0.19 | 0.62 | yes |
| split | split | −1312.7660 | −1297.2820 | −0.182 | O–H 0.98 | H–O 0.97, O–Mo 2.00 | −1.16 | 1.91 | yes |
| whole | whole | −1312.7023 | −1297.2820 | −0.118 | O–H 0.96, O–H 0.96 | H–O 2.03, O–O 2.99 | 1.97 | 0.03 | yes |
| split | split | −1312.6888 | −1297.2820 | −0.105 | O–H 0.97 | H–O 0.98, O–Mo 2.08 | −0.57 | 1.41 | yes |
| split | split | −1308.9160 | −1297.2820 | 3.668 | O–H 0.97 | O–O 1.46, H–Mo 1.68 | 0.57 | 1.79 | yes |

### CO₂

| Started | Ended | Energy (eV) | E_slab (eV) | Adsorption energy (eV) | Its bonds (Å) | Closest contacts (Å) | Height (Å) | Face's largest move (Å) | Counts |
| --- | --- | --- | --- | --- | --- | --- | --- | --- | --- |
| whole | whole | −1322.8813 | −1297.2820 | −0.842 | C–O 1.15, C–O 1.17 | O–La 2.75, C–O 2.82 | 0.72 | 0.04 | yes |
| whole | whole | −1322.8463 | −1297.2820 | −0.807 | C–O 1.15, C–O 1.17 | O–La 2.74, C–O 2.92 | 0.62 | 0.04 | yes |
| whole | whole | −1322.8444 | −1297.2820 | −0.805 | C–O 1.15, C–O 1.17 | O–La 2.75, C–O 2.88 | 0.57 | 0.04 | yes |
| whole | whole | −1322.8295 | −1297.2820 | −0.790 | C–O 1.15, C–O 1.17 | O–La 2.70, C–O 2.88 | 1.23 | 0.05 | yes |
| whole | whole | −1322.8262 | −1297.2820 | −0.787 | C–O 1.15, C–O 1.17 | O–La 2.70, C–O 2.84 | 1.36 | 0.05 | yes |
| whole | whole | −1322.8219 | −1297.2820 | −0.783 | C–O 1.15, C–O 1.17 | O–La 2.70, C–O 2.84 | 1.35 | 0.05 | yes |
| whole | whole | −1322.3695 | −1297.2820 | −0.330 | C–O 1.16, C–O 1.16 | C–O 2.80, O–O 3.02 | 1.74 | 0.05 | yes |

### CO

| Started | Ended | Energy (eV) | E_slab (eV) | Adsorption energy (eV) | Its bonds (Å) | Closest contacts (Å) | Height (Å) | Face's largest move (Å) | Counts |
| --- | --- | --- | --- | --- | --- | --- | --- | --- | --- |
| whole | whole | −1313.8793 | −1297.2820 | −0.558 | O–C 1.12 | C–La 3.01, O–O 3.39 | 0.92 | 0.05 | yes |
| whole | whole | −1313.8787 | −1297.2820 | −0.557 | O–C 1.12 | C–La 3.01, O–O 3.41 | 0.94 | 0.03 | yes |
| whole | whole | −1313.8626 | −1297.2820 | −0.541 | O–C 1.12 | C–La 2.97, O–O 3.29 | 1.23 | 0.03 | yes |
| whole | whole | −1313.7238 | −1297.2820 | −0.402 | O–C 1.13 | O–La 2.89, C–O 3.38 | 0.65 | 0.02 | yes |
| whole | whole | −1313.7232 | −1297.2820 | −0.402 | O–C 1.13 | O–La 2.90, C–O 3.39 | 0.66 | 0.03 | yes |
| whole | whole | −1313.7199 | −1297.2820 | −0.398 | O–C 1.13 | O–La 2.89, C–O 3.18 | 0.64 | 0.02 | yes |
| whole | whole | −1313.4311 | −1297.2820 | −0.110 | O–C 1.13 | C–O 3.19, O–O 3.32 | 1.84 | 0.05 | yes |

### NH₃

| Started | Ended | Energy (eV) | E_slab (eV) | Adsorption energy (eV) | Its bonds (Å) | Closest contacts (Å) | Height (Å) | Face's largest move (Å) | Counts |
| --- | --- | --- | --- | --- | --- | --- | --- | --- | --- |
| whole | whole | −1319.3409 | −1297.2820 | −1.282 | N–H 1.01, N–H 1.02, N–H 1.02 | H–O 2.12, N–La 2.72 | 0.46 | 0.05 | yes |
| whole | whole | −1319.3399 | −1297.2820 | −1.281 | N–H 1.01, N–H 1.02, N–H 1.02 | H–O 2.24, N–La 2.72 | 0.45 | 0.05 | yes |
| whole | whole | −1319.3301 | −1297.2820 | −1.271 | N–H 1.01, N–H 1.02, N–H 1.02 | H–O 2.44, N–La 2.72 | 0.44 | 0.05 | yes |
| whole | whole | −1319.3295 | −1297.2820 | −1.271 | N–H 1.01, N–H 1.02, N–H 1.02 | H–O 2.21, N–La 2.71 | 0.58 | 0.06 | yes |
| whole | whole | −1318.6924 | −1297.2820 | −0.634 | N–H 1.01, N–H 1.01, N–H 1.01 | N–Mo 2.47, H–O 2.47 | 0.93 | 0.33 | yes |
| whole | whole | −1318.2544 | −1297.2820 | −0.196 | N–H 1.01, N–H 1.01, N–H 1.01 | H–O 2.38, N–O 3.18 | 1.16 | 0.07 | yes, though still falling |
| whole | whole | −1318.0936 | −1297.2820 | −0.035 | N–H 1.01, N–H 1.01, N–H 1.01 | H–O 2.45, N–O 3.43 | 2.66 | 0.05 | yes |

For the most strongly bound try, NH₃, E = −1319.3409 − (−1297.2820) − (−20.7768) = −1.282 eV. The whole search took 14 minutes on a machine with 60 CPU cores.

## Result

| Molecule | PET-MAD (eV) | Closest contacts (Å) |
| --- | --- | --- |
| NH₃ | −1.28 | H–O 2.12, N–La 2.72 |
| H₂O | −1.22 | H–O 1.95, O–La 2.58 |
| H₂O, split | −1.07 | H–O 0.98, O–Mo 2.14 |
| CO₂ | −0.84 | O–La 2.75, C–O 2.82 |
| CO | −0.56 | C–La 3.01, O–O 3.39 |

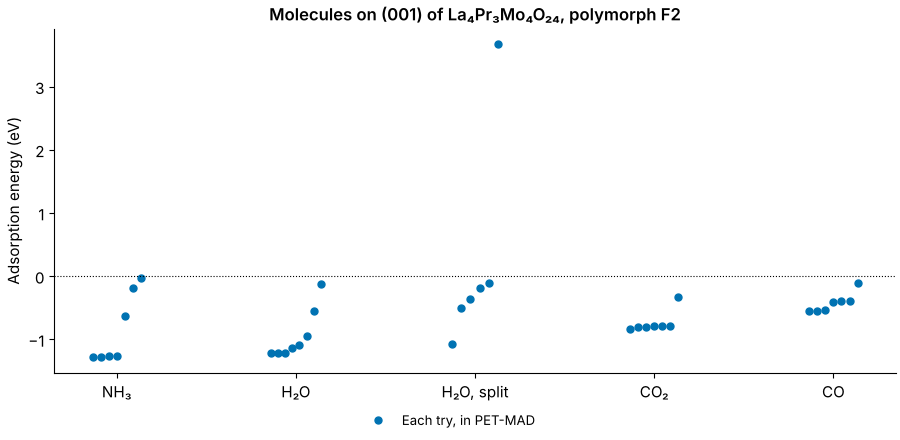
The adsorption energy at the end of each try that counts. Below zero the molecule is bound.

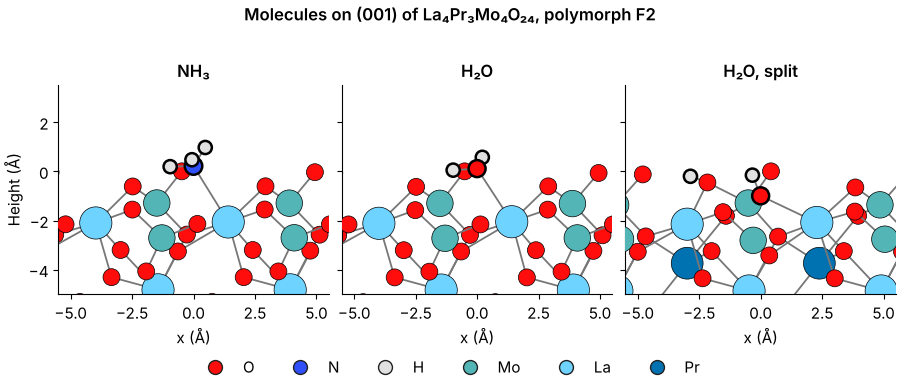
The geometries of the most strongly bound molecules in PET-MAD, seen along y, with a slice of the slab 7.2 Å deep. The molecule's atoms have heavy outlines and are drawn in front, and heights are from the face's outermost atom, which can lie outside the slice.

## Limits

These are static energies at 0 K for one molecule in each cell, with no zero-point energy or entropy. No barrier to splitting was calculated, and a search from random starts can miss the lowest site. Molecules with a spin, such as O₂, were left out, as PET-MAD has none. CO₂ was only started straight, and its lowest try stayed nearly so. Bent and bonded to the face, it might bind far more strongly. No try has a value in DFT, so these have no error bar.

## Warnings and later runs

These are from the report's output for this calculation, and apply here too.

PET-MAD usually overbinds CO₂. On other faces, DFT bound it more weakly in 95% of 257 checks, by a median of 0.15 eV, or 28%.
